# The statistical mechanics of Mn2Zn3Cu2Ni2Cl18 (part 2 of 2)

The nominal charges in Mn2Zn3Cu2Ni2Cl18 are Mn +2, Zn +2, Cu +2, Ni +2 and Cl -1. This works out the orderings within each of its polymorphs, which polymorph is lowest at each temperature, and whether it would split into other compounds. These energies come from a learned interatomic potential, not from DFT, and are for static structures at zero pressure. Heights are in meV per atom above the lowest state that the search found. A structure is given by its space group, its conventional cell in Å and degrees, and one atom of each site, with its Wyckoff position and fractional coordinates. Wave vectors and meshes refer to the primitive cell that was calculated, which isn't always the one printed. An atom's neighbours are those within 1.2 times the distance of its nearest, with each distance scaled by the two atoms' covalent radii, and any within the sum of those radii.

## Framework F4

Framework F4 was taken from state S2910. In its cell of 54 atoms, Mn, Ni, Cu and Zn share sites, which gives 643242600 arrangements. With the shared sites taken as alike it has space group P1, and 1 symmetry operations map the cell on itself. 1755 distinct ones were relaxed. A lattice cluster expansion proposed most of them, by importance sampling, but every energy is the potential's own. In 34 the atoms left the framework as they relaxed.

At 300 K, kT = 0.02585 eV. For F4, the 10 largest terms g exp(−ΔE/kT), with ΔE in eV for the cell of 54 atoms above its lowest ordering, and g the number of arrangements that an ordering stands for:
1 × exp(−0.0000/0.02585) = 1
1 × exp(−0.0008/0.02585) = 0.9692
4.03 × exp(−0.0422/0.02585) = 0.7884
1 × exp(−0.0128/0.02585) = 0.6095
1 × exp(−0.0172/0.02585) = 0.5147
1 × exp(−0.0187/0.02585) = 0.4854
1 × exp(−0.0187/0.02585) = 0.4844
1 × exp(−0.0232/0.02585) = 0.4082
1.104 × exp(−0.0260/0.02585) = 0.4033
2.557 × exp(−0.0495/0.02585) = 0.3766
The other 1745 orderings add 8.995.
Z = 15.03, so F = −kT ln Z = -0.0701 eV for the cell, or -1.30 meV/atom. The mean ΔE is 0.0464 eV, so S = ln Z + ⟨ΔE⟩/kT = 2.710 + 1.794 = 4.504 k for the cell, against ln 643242600 = 20.282 k for a random arrangement.

At 900 K, kT = 0.07756 eV. For F4, the 10 largest terms g exp(−ΔE/kT), with ΔE in eV for the cell of 54 atoms above its lowest ordering, and g the number of arrangements that an ordering stands for:
9724 × exp(−0.5436/0.07756) = 8.791
347.8 × exp(−0.3088/0.07756) = 6.485
211.2 × exp(−0.2776/0.07756) = 5.891
4661 × exp(−0.5187/0.07756) = 5.808
364.4 × exp(−0.3273/0.07756) = 5.352
428.5 × exp(−0.3462/0.07756) = 4.932
1627 × exp(−0.4504/0.07756) = 4.892
1.081e+04 × exp(−0.5989/0.07756) = 4.79
172.2 × exp(−0.2813/0.07756) = 4.577
2334 × exp(−0.4942/0.07756) = 3.987
The other 1745 orderings add 609.8.
Z = 665.3, so F = −kT ln Z = -0.5041 eV for the cell, or -9.34 meV/atom. The mean ΔE is 0.4403 eV, so S = ln Z + ⟨ΔE⟩/kT = 6.500 + 5.677 = 12.177 k for the cell, against ln 643242600 = 20.282 k for a random arrangement.

For F4 against temperature: the mean energy and the free energy of the arrangements (meV/atom above the lowest state, without vibrations), their entropy and heat capacity (k per atom), the lowest ordering's share, and the Warren–Cowley parameters of nearest shared sites (Mn-Ni, Mn-Cu, Mn-Zn, Ni-Cu, Ni-Zn, Cu-Zn), which are negative where unlike neighbours are commoner than by chance. Where the atoms' sizes differ much, that shell can miss the longer bonds, and since the parameters are normalised by the overall composition they can then pass their usual bounds. An ordering's symmetry copies count as arrangements here. A random arrangement's entropy is 0.376 k per atom.
100 K: E +25.2, F +24.8, S 0.040, C 0.042, lowest 33%, α -1.81 -0.70 1.00 -0.19 1.00 1.00; 4.1% rests on samples worth 4 independent ones
200 K: E +25.5, F +24.4, S 0.067, C 0.036, lowest 13%, α -2.23 -0.67 1.00 -0.25 1.00 1.00; 19% rests on samples worth 9 independent ones
300 K: E +25.9, F +23.7, S 0.083, C 0.053, lowest 6.7%, α -2.26 -0.70 1.00 -0.33 1.00 1.00; 33% rests on samples worth 19 independent ones
450 K: E +26.9, F +22.4, S 0.116, C 0.115, lowest 2.8%, α -2.13 -0.84 0.98 -0.55 0.99 0.99; 55% rests on samples worth 65 independent ones
600 K: E +28.8, F +20.7, S 0.157, C 0.163, lowest 1.1%, α -1.90 -0.98 0.92 -0.80 0.94 0.94; 76% rests on samples worth 161 independent ones
750 K: E +31.0, F +18.4, S 0.195, C 0.174, lowest 0.4%, α -1.66 -0.99 0.84 -0.97 0.85 0.85; 88% rests on samples worth 238 independent ones
900 K: E +33.2, F +15.7, S 0.226, C 0.160, lowest 0.1%, α -1.46 -0.92 0.77 -1.04 0.74 0.76; 94% rests on samples worth 285 independent ones
1050 K: E +35.1, F +12.6, S 0.248, C 0.138, lowest 0.1%, α -1.29 -0.82 0.71 -1.07 0.64 0.67; 97% rests on samples worth 309 independent ones
1200 K: E +36.7, F +9.3, S 0.266, C 0.120, lowest under 0.05%, α -1.15 -0.72 0.66 -1.08 0.56 0.60; 99% rests on samples worth 319 independent ones
1500 K: E +39.5, F +2.1, S 0.290, C 0.098, lowest under 0.05%, α -0.96 -0.56 0.58 -1.04 0.43 0.49; 100% rests on samples worth 324 independent ones
1800 K: E +41.9, F -5.6, S 0.306, C 0.086, lowest under 0.05%, α -0.84 -0.46 0.52 -0.99 0.33 0.41; 100% rests on samples worth 321 independent ones

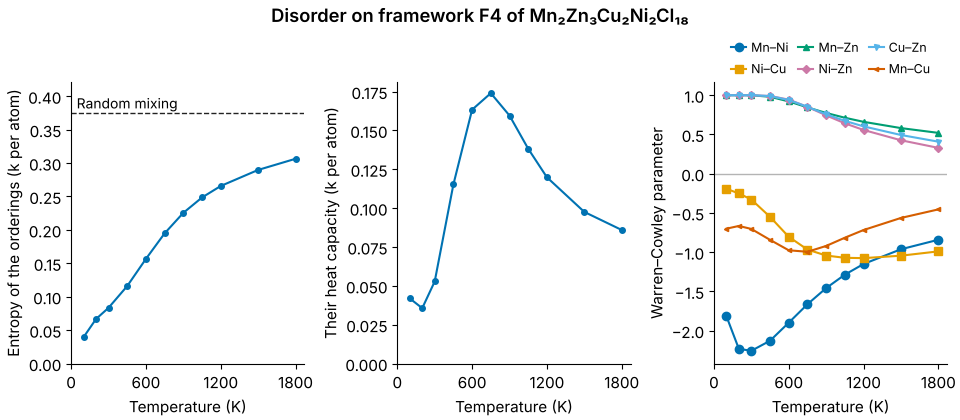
The orderings of framework F4 in equilibrium, without vibrations. Their entropy is 0.083 k per atom at 300 K and 0.226 at 900 K, against 0.376 for random mixing. A negative Warren–Cowley parameter means that unlike neighbours are commoner than by chance.

The lowest ordering of F4:
P1; a 6.213, b 11.551, c 16.598, α 96.0, β 97.9, γ 94.6
Mn 0.312 0.745 0.922
Mn 0.517 0.246 0.860
Mn 0.980 0.255 0.751
Mn 0.748 0.752 0.797
Zn 0.030 0.062 0.952
Zn 0.802 0.559 0.010
Zn 0.408 0.078 0.615
Zn 0.164 0.574 0.669
Zn 0.635 0.931 0.381
Zn 0.873 0.436 0.328
Cu 0.258 0.253 0.202
Cu 0.031 0.756 0.251
Cu 0.641 0.235 0.085
Cu 0.422 0.742 0.138
Ni 0.664 0.751 0.580
Ni 0.896 0.256 0.523
Ni 0.150 0.759 0.472
Ni 0.382 0.263 0.415
Cl 0.391 0.102 0.952
Cl 0.539 0.847 0.043
Cl 0.767 0.350 0.989
Cl 0.163 0.598 0.008
Cl 0.600 0.604 0.894
Cl 0.979 0.856 0.928
Cl 0.208 0.355 0.870
Cl 0.816 0.106 0.838
Cl 0.275 0.111 0.734
Cl 0.434 0.853 0.817
Cl 0.049 0.612 0.792
Cl 0.662 0.357 0.760
Cl 0.772 0.125 0.617
Cl 0.530 0.616 0.671
Cl 0.120 0.368 0.642
Cl 0.879 0.857 0.693
Cl 0.964 0.632 0.557
Cl 0.363 0.872 0.592
Cl 0.604 0.363 0.529
Cl 0.199 0.138 0.506
Cl 0.081 0.382 0.440
Cl 0.847 0.876 0.492
Cl 0.440 0.648 0.468
Cl 0.681 0.138 0.405
Cl 0.159 0.155 0.303
Cl 0.919 0.645 0.352
Cl 0.274 0.891 0.384
Cl 0.511 0.398 0.328
Cl 0.520 0.132 0.180
Cl 0.971 0.376 0.206
Cl 0.753 0.881 0.262
Cl 0.303 0.642 0.235
Cl 0.155 0.862 0.158
Cl 0.371 0.351 0.102
Cl 0.706 0.617 0.133
Cl 0.920 0.114 0.074
Mn has 6 Cl at 2.39–2.77 Å; Zn has 4 Cl at 2.24–2.40 Å; Cu has 4 Cl at 2.24–2.37 Å; Ni has 6 Cl at 2.29–2.52 Å.
Volume 21.63 Å³/atom. Energy +25.0 meV/atom.

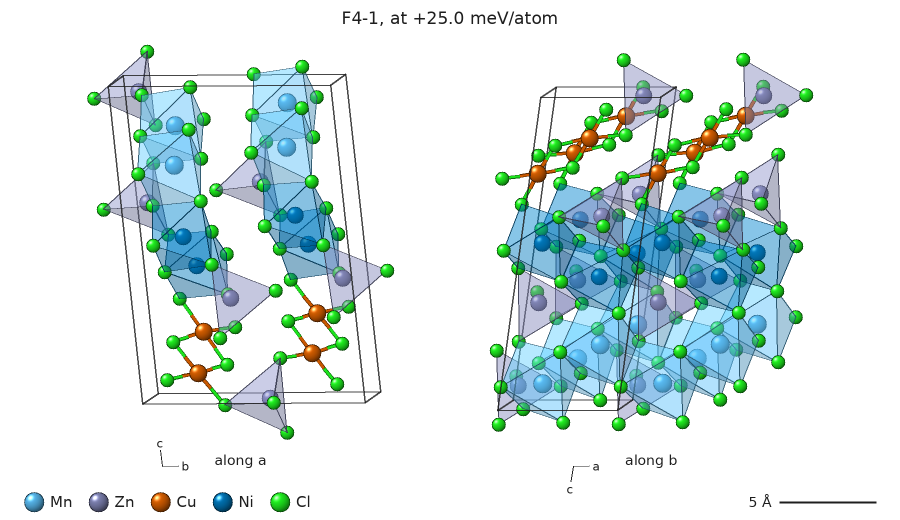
F4-1, at +25.0 meV/atom, seen along a (left) and along b (right), with its conventional cell outlined. Polyhedra are drawn round Mn, Zn and Ni.

The special quasirandom structure of F4, relaxed:
P1; a 6.266, b 11.697, c 16.421, α 80.1, β 79.4, γ 84.3
Mn 0.584 0.756 0.083
Mn 0.173 0.566 0.990
Mn 0.480 0.434 0.672
Mn 0.449 0.232 0.918
Zn 0.322 0.257 0.151
Zn 0.527 0.568 0.325
Zn 0.760 0.925 0.619
Zn 0.204 0.753 0.757
Zn 0.714 0.763 0.856
Zn 0.636 0.251 0.473
Cu 0.204 0.085 0.378
Cu 0.955 0.247 0.801
Cu 0.343 0.758 0.524
Cu 0.053 0.254 0.583
Ni 0.762 0.240 0.249
Ni 0.049 0.747 0.202
Ni 0.895 0.066 0.050
Ni 0.936 0.747 0.414
Cl 0.532 0.108 0.056
Cl 0.475 0.853 0.954
Cl 0.207 0.355 0.019
Cl 0.798 0.611 0.991
Cl 0.273 0.616 0.113
Cl 0.919 0.865 0.079
Cl 0.635 0.352 0.135
Cl 0.002 0.114 0.164
Cl 0.466 0.113 0.265
Cl 0.347 0.855 0.185
Cl 0.755 0.620 0.203
Cl 0.061 0.348 0.240
Cl 0.843 0.118 0.378
Cl 0.162 0.617 0.323
Cl 0.531 0.364 0.343
Cl 0.829 0.852 0.295
Cl 0.641 0.620 0.435
Cl 0.228 0.871 0.408
Cl 0.940 0.354 0.468
Cl 0.307 0.135 0.492
Cl 0.385 0.384 0.551
Cl 0.657 0.866 0.505
Cl 0.065 0.647 0.531
Cl 0.725 0.126 0.598
Cl 0.164 0.154 0.700
Cl 0.451 0.646 0.647
Cl 0.117 0.888 0.628
Cl 0.857 0.394 0.668
Cl 0.682 0.127 0.817
Cl 0.257 0.363 0.801
Cl 0.529 0.879 0.741
Cl 0.913 0.639 0.768
Cl 0.014 0.868 0.850
Cl 0.757 0.352 0.896
Cl 0.394 0.618 0.859
Cl 0.143 0.104 0.933
Mn has 4 or 6 Cl at 2.35–2.64 Å; Zn has 4 or 6 Cl at 2.25–2.74 Å; Cu has 4 to 6 Cl at 2.24–2.67 Å (uncounted ones from 2.72); Ni has 4 or 6 Cl at 2.24–2.55 Å.
Volume 21.53 Å³/atom. Energy +63.1 meV/atom.

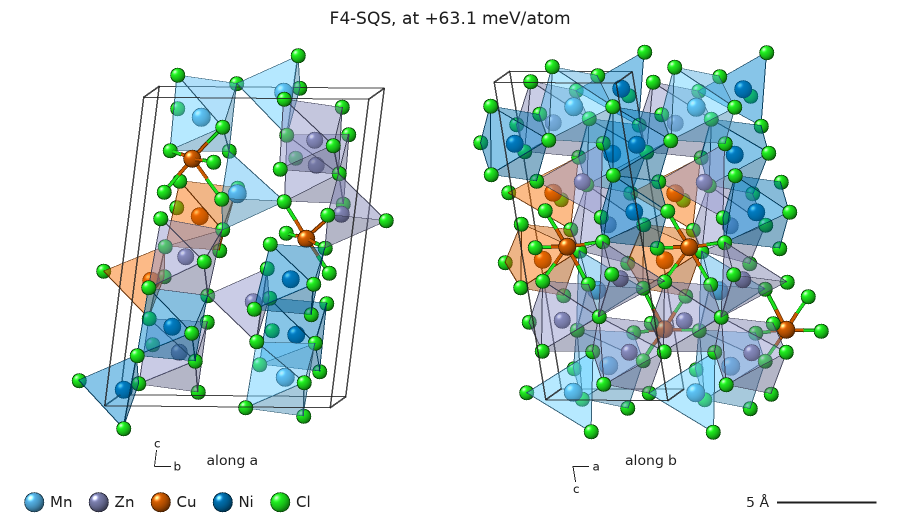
F4-SQS, at +63.1 meV/atom, seen along a (left) and along b (right), with its conventional cell outlined. Polyhedra are drawn round Mn, Zn, Cu and Ni where four to nine neighbours enclose it.

## Competing phases

324 phases of these elements were relaxed in the same potential. They are known or predicted structures, some with an element swapped. The lowest mixture of them with the composition Mn2Zn3Cu2Ni2Cl18, by shares of the atoms, with formation energies in eV per atom:
0.2222 of MnCl2 (R-3m), -1.5987
0.2222 of CuCl2 (C2/m), -0.6265
0.3333 of ZnCl2 (P42/nmc), -1.3333
0.2222 of NiCl2 (P-3m1), -0.9781
The mixture's formation energy is -1.1563 and that of the lowest state of Mn2Zn3Cu2Ni2Cl18 is -1.1394 eV per atom, so the crystal lies 16.9 meV/atom above the mixture at 0 K, without zero-point energy. At 0 K in this potential, Mn2Zn3Cu2Ni2Cl18 is unstable against decomposition into MnCl2, CuCl2, ZnCl2 and NiCl2. A competing phase that the list lacks would raise that height.

Other phases, with the space group that each started in, its formation energy in eV per atom and its height in meV per atom above that mixture's plane, which isn't unique, as the mixture has fewer phases than elements:
Cl2 (Cmce) 0.000, 0
NiCl2 (R-3m) -0.977, +1
MnCl2 (P-3m1) -1.598, +1
ZnCl2 (I-42d) -1.332, +2
ZnCl2 (P21/c) -1.332, +2
MnCl2 (Fd-3m) -1.597, +2
ZnCl2 (Pna21) -1.330, +3
Mn5NiCl12 (C2/m) -1.490, +5
Mn5ZnCl12 (C2/m) -1.545, +10
Mn2NiCl6 (C2/m) -1.382, +10
Mn5CuCl12 (C2/m) -1.426, +10
MnCu5Cl12 (C2/m) -0.778, +11
Mn3CuCl8 (C2/m) -1.343, +13
Mn5Cu3Cl16 (Cm) -1.198, +36
MnCl3 (R-3) -1.158, +41
MnCl3 (P312) -1.157, +42
MnCl3 (C2/m) -1.155, +44
NiCl2 (P-3m1) -0.933, +45
MnNiCl6 (P-31c) -0.919, +47
ZnCl4 (C2/m) -0.752, +48
MnZn2Cl6 (C2/c) -1.373, +49
MnCl3 (P3212) -1.150, +49
Mn2CuCl6 (C2/c) -1.220, +54
MnZnCl6 (P-31c) -1.031, +68
ZnCl6 (P-1) -0.498, +74
MnCuCl5 (C2/c) -0.874, +80
Cl2 (P42/ncm) 0.080, +80
MnCuCl4 (I-4) -1.021, +92
MnCu2Cl6 (P21/c) -0.844, +107
MnCl4 (Pbca) -0.839, +120
NiCl3 (P312) -0.590, +143
MnCl4 (Cmmm) -0.776, +183
Cu5Cl7 (P-1) -0.591, +192
Cu2Cl3 (Imm2) -0.547, +205
Cu2Cl3 (R-3c) -0.541, +211
Cu3Cl4 (I-42m) -0.590, +215
MnCu2Cl4 (Amm2) -1.007, +216
MnCu2Cl4 (I-42m) -0.985, +238
Cu2NiCl4 (Amm2) -0.713, +243
MnCl4 (P-1) -0.685, +274
Cu13Cl15 (Cm) -0.587, +286
MnCl4 (P2/c) -0.663, +296
Cu16Cl19 (Cm) -0.562, +297
CuCl (F-43m) -0.595, +345
CuCl (P63mc) -0.595, +345
CuCl (R3m) -0.594, +345
CuCl (I4/m) -0.536, +403
Cu (Fm-3m) 0.000, +1880
Cu (P63/mmc) 0.003, +1883
Cu (P63/mmc) 0.008, +1887
Cu15Ni (P-6m2) 0.012, +1958
ZnCu15 (P4/mmm) -0.021, +1992
ZnCu15 (P-6m2) -0.014, +1998
ZnCu14 (C2/m) -0.022, +1999
Cu8Ni (I4/mmm) 0.006, +2002
Cu7Ni (Fm-3m) 0.005, +2017
Cu13Ni2 (P-1) 0.009, +2029
ZnCu11 (P2/m) -0.027, +2029
ZnCu10 (C2/m) -0.030, +2042
ZnCu14Ni (Amm2) -0.020, +2058
Cu5Ni (Cmmm) 0.011, +2067
Cu6Ni (R-3m) 0.044, +2074
ZnCu8 (I4/mmm) -0.037, +2078
Cu13Ni3 (Amm2) 0.021, +2098
Cu4Ni (P42/m) 0.013, +2103
ZnCu7 (Fm-3m) -0.041, +2104
Zn2Cu13 (P-1) -0.040, +2123
Cu7Ni2 (P-31m) 0.012, +2126
ZnCu6 (R-3) -0.047, +2136
Cu3Ni (P4/mmm) 0.022, +2165
Cu3Ni (Pm-3m) 0.024, +2167
ZnCu6 (R-3) -0.005, +2177
ZnCu5 (C2/m) -0.055, +2178
ZnCu15Ni4 (P4/mmm) 0.002, +2198
Zn2Cu9 (C2/m) -0.060, +2205
Zn3Cu13 (P-6m2) -0.062, +2215
MnCu8 (I4/mmm) 0.018, +2222
Cu7Ni3 (C2/m) 0.029, +2225
ZnCu8Ni2 (C2/m) -0.029, +2235
ZnCu4 (I4/m) -0.065, +2238
Cu2Ni (P-3m1) 0.009, +2240
Zn2Cu7 (P42/mnm) -0.073, +2278
Zn3Cu12Ni (P4/mmm) -0.056, +2286
Zn4Cu15Ni (P4/mmm) -0.062, +2294
Zn2Cu8Ni (C2/m) -0.065, +2296
Cu3Ni2 (R-3m) 0.014, +2315
Cu5Ni3 (Cmmm) 0.042, +2317
Zn2Cu7 (P-62m) -0.029, +2321
ZnCu3 (I4/mmm) -0.084, +2326
ZnCu3 (Pm-3m) -0.083, +2326
ZnCu3 (P63/mmc) -0.082, +2327
Cu7Ni5 (Cmmm) 0.030, +2349
ZnCu5Ni2 (Pbam) -0.057, +2351
Zn3Cu8 (C2/m) -0.085, +2373
Cu5Ni4 (I4/mmm) 0.032, +2380
MnCu5 (C2/m) 0.021, +2387
Cu6Ni5 (C2/m) 0.035, +2394
ZnCu7Ni4 (P-1) -0.012, +2396
Zn2Cu5 (C2/c) -0.077, +2408
Zn3Cu7 (C2/m) -0.088, +2428
CuNi (R-3m) 0.021, +2428
Zn2Cu5Ni (Pbam) -0.104, +2438
CuNi (P-6m2) 0.036, +2442
MnCu4 (I4/m) 0.003, +2465
ZnCu2 (Cmmm) -0.091, +2495
Zn2Cu5Ni2 (Cm) -0.088, +2497
ZnCu4Ni3 (C2/m) -0.042, +2498
Cu4Ni5 (I4/mmm) 0.042, +2507
Cu3Ni4 (I4/mmm) 0.028, +2510
Cu5Ni7 (Pmm2) 0.028, +2522
Cu2Ni3 (R-3m) 0.015, +2527
ZnCu2Ni (P4/mmm) -0.133, +2540
ZnCu2 (P-3m1) -0.040, +2547
ZnCu4Ni4 (I4/mmm) -0.037, +2547
Mn9Cu31 (P4/m) 0.012, +2548
Cu3Ni5 (R-3m) 0.034, +2573
Zn3Cu5 (Cmmm) -0.096, +2579
CuNi2 (P-3m1) 0.025, +2608
MnCu3 (P63/mmc) 0.025, +2634
Zn2Cu3 (Fdd2) -0.087, +2640
ZnCu2Ni2 (C2/m) -0.079, +2646
Cu3Ni7 (C2/m) 0.048, +2666
Zn3Cu4Ni (Immm) -0.136, +2670
Zn5Cu7 (C2/m) -0.090, +2673
Zn2Cu3Ni3 (Pmmm) -0.132, +2673
Zn3Cu4 (Immm) -0.103, +2685
Cu3Ni8 (C2/m) 0.038, +2685
CuNi3 (R-3m) 0.019, +2690
CuNi3 (I4/mmm) 0.041, +2712
Zn2Cu3Ni4 (C2/m) -0.104, +2716
Cu2Ni7 (P-31m) 0.030, +2730
Mn2Cu5 (C2/m) 0.018, +2730
Zn4Cu5 (I4/mmm) -0.088, +2734
ZnCu2Ni4 (C2/m) -0.050, +2735
CuNi4 (Immm) 0.030, +2753
ZnCu2Ni5 (I4/mmm) -0.041, +2763
Cu3Ni13 (Amm2) 0.030, +2767
Zn3Cu3Ni2 (Pmmm) -0.161, +2777
CuNi5 (P4/mmm) 0.019, +2778
ZnCuNi2 (Fm-3m) -0.135, +2802
Zn6Cu7 (R-3m) -0.040, +2819
ZnCu (Pm-3m) -0.121, +2819
ZnCu (Cmmm) -0.121, +2819
Zn4Cu4Ni (I4/mmm) -0.118, +2821
CuNi7 (Fm-3m) 0.021, +2824
Zn2Cu2Ni5 (C2/m) -0.102, +2835
CuNi8 (I4/mmm) 0.023, +2840
ZnCuNi4 (Cmmm) -0.078, +2858
MnCu2 (I4/mmm) 0.009, +2860
MnCu2Ni5 (I4/mmm) -0.042, +2861
ZnCu (P-6m2) -0.077, +2862
Zn6Cu5Ni (Immm) -0.145, +2883
Zn4Cu3Ni2 (C2/m) -0.161, +2895
Zn5Cu4Ni (P4/mmm) -0.150, +2895
MnCu2Ni9 (P4/mmm) -0.017, +2896
Zn4Cu3Ni (P4/mmm) -0.157, +2915
ZnCuNi14 (Amm2) -0.014, +2921
Ni (Fm-3m) 0.000, +2934
Zn2CuNi3 (P4/mmm) -0.178, +2936
Zn2CuNi6 (C2/m) -0.117, +2936
Zn2CuNi5 (Pbam) -0.123, +2946
Zn3Cu2Ni (P-3m1) -0.168, +2948
Zn2CuNi9 (P4/mmm) -0.070, +2954
Zn6Cu5 (Immm) -0.082, +2954
Ni (P63/mmc) 0.021, +2955
Zn5Cu4 (I4/mmm) -0.092, +2965
MnCuNi14 (P4/mmm) -0.017, +2967
Zn3CuNi12 (P4/mmm) -0.085, +2983
Zn3CuNi4 (R-3m) -0.215, +2987
Zn4Cu3 (P63/m) -0.096, +2996
ZnNi8 (I4/mmm) -0.055, +2998
ZnNi7 (Fm-3m) -0.068, +3000
Zn4CuNi15 (P4/mmm) -0.094, +3001
Zn3CuNi6 (P21/m) -0.147, +3001
Zn2CuNi (P4/mmm) -0.198, +3005
Zn2CuNi (Fm-3m) -0.192, +3012
Ni (Im-3m) 0.082, +3016
ZnNi5 (Cmmm) -0.091, +3021
MnCuNi2 (P4/mmm) -0.103, +3033
Zn4CuNi5 (P4/mmm) -0.221, +3034
Zn7Cu5 (C2/m) -0.079, +3038
ZnNi4 (I4/m) -0.109, +3039
Zn3Ni13 (Amm2) -0.093, +3041
Zn5CuNi6 (Immm) -0.239, +3051
Zn3CuNi2 (P4/mmm) -0.229, +3062
MnCuNi2 (Fm-3m) -0.071, +3065
ZnNi3 (I4/mmm) -0.134, +3066
Zn8Cu5 (I-43m) -0.117, +3068
ZnNi3 (Pm-3m) -0.129, +3072
ZnNi3 (P63/mmc) -0.128, +3072
MnZnNi14 (Amm2) -0.040, +3077
Zn3Cu2 (Fdd2) -0.070, +3082
MnNi8 (I4/mmm) -0.057, +3084
MnZnCu2 (Fm-3m) -0.050, +3089
Zn3Ni7 (C2/m) -0.161, +3093
Zn4CuNi3 (I4/mmm) -0.242, +3093
MnNi7 (Fm-3m) -0.065, +3102
MnZn4Ni15 (P4/mmm) -0.135, +3105
ZnNi2 (Pnma) -0.182, +3108
Zn5CuNi4 (P4/mmm) -0.253, +3108
Zn5Cu3 (P4/mmm) -0.091, +3114
MnZn3Ni12 (P4/mmm) -0.137, +3114
Mn3CuNi12 (P4/mmm) -0.100, +3117
MnZnCu2 (P4/mmm) -0.011, +3127
MnZn2Ni9 (P4/mmm) -0.139, +3128
Zn6CuNi5 (Cmmm) -0.251, +3129
Zn3Ni5 (Cmmm) -0.204, +3130
Zn3Ni4 (R-3) -0.242, +3149
MnNi5 (Cmmm) -0.093, +3151
MnZnNi6 (P4/mmm) -0.142, +3158
Zn12Cu6Ni (R-3) -0.113, +3162
ZnNi (P4/mmm) -0.289, +3178
ZnNi (Pm-3m) -0.285, +3182
Mn2ZnNi9 (P4/mmm) -0.147, +3186
Zn5Cu2Ni (I4/mmm) -0.146, +3191
Zn2Cu (Pnma) -0.096, +3197
Zn35Cu17 (P1) -0.106, +3201
Mn3ZnNi12 (P4/mmm) -0.149, +3201
Zn3CuNi (P21/c) -0.157, +3206
Mn4ZnNi15 (P4/mmm) -0.149, +3211
Zn4Ni5 (I4/mmm) -0.192, +3216
MnNi4 (I4/m) -0.084, +3223
MnZn2Ni5 (I4/mmm) -0.189, +3244
MnNi3 (Pm-3m) -0.152, +3248
Zn2Cu (Ibam) -0.045, +3248
MnZn5Ni6 (Cmmm) -0.267, +3266
MnNi3 (I4/mmm) -0.133, +3267
MnNi3 (P63/mmc) -0.128, +3272
Zn2Cu (Fddd) -0.020, +3273
Zn6Ni5 (Immm) -0.234, +3281
MnZn4Ni5 (P4/mmm) -0.261, +3285
Zn7Cu3 (C2/m) -0.068, +3296
Zn5Cu2 (C2/c) -0.086, +3308
MnZn3Ni4 (R-3m) -0.258, +3309
Zn5Cu2 (P63/mmc) -0.077, +3317
Zn4Ni3 (P63/m) -0.202, +3342
Zn3Ni2 (P4/mmm) -0.231, +3343
Zn5Ni3 (I4/mmm) -0.230, +3370
MnZn6Ni5 (Immm) -0.240, +3382
Zn3Cu (P63/mmc) -0.087, +3383
MnCu (Pm-3m) 0.045, +3383
Zn12Ni7 (Pbam) -0.224, +3383
Zn3Cu (Pm-3n) -0.057, +3412
Zn3Cu (P-6m2) -0.054, +3416
MnZnNi2 (Fm-3m) -0.248, +3418
MnNi2 (Pnma) -0.134, +3421
Zn2Ni (Cmm2) -0.208, +3436
Mn11Ni21 (P4/mmm) -0.133, +3441
Zn2Ni (P4/mmm) -0.173, +3472
Zn7Ni3 (C2/m) -0.195, +3485
Zn2Ni (P6222) -0.158, +3486
Mn3Ni5 (Cmmm) -0.142, +3490
Zn9Ni4 (I-43m) -0.176, +3496
Zn7Cu2 (P-31m) -0.027, +3502
Zn5Ni2 (P4/mbm) -0.180, +3515
Zn53Ni16 (Cmce) -0.210, +3543
Zn4Cu (I4/m) -0.032, +3544
Zn13Cu3 (Amm2) -0.057, +3545
Zn10Ni3 (Cm) -0.208, +3546
Zn3Ni (I4/mmm) -0.188, +3546
Zn3Ni (P63/mmc) -0.185, +3548
Zn3Ni (Pm-3m) -0.175, +3558
Zn5Cu (P-62m) -0.060, +3587
MnZn3Ni2 (Fd-3m) -0.154, +3623
Zn4Ni (I4/m) -0.150, +3636
Zn11Ni2 (I-43m) -0.167, +3669
MnNi (Pm-3m) -0.189, +3676
Zn7Cu (P-6m2) -0.043, +3692
Zn5Ni (P-62m) -0.124, +3698
Zn6Ni (Cmcm) -0.119, +3728
Zn22Ni3 (C2/m) -0.134, +3738
Zn8Cu (I4/mmm) 0.000, +3764
Zn13Ni2 (P-1) -0.082, +3776
MnZn6Cu (P4/mmm) -0.053, +3782
Zn15Cu (P-6m2) -0.017, +3850
Zn13Ni (C2/m) -0.070, +3854
Mn2ZnCu (Fm-3m) 0.006, +3874
Zn15Ni (P-6m2) -0.050, +3883
Mn3Ni2 (P4/mmm) -0.130, +3921
Zn (P63/mmc) 0.000, +4000
Zn (R-3m) 0.007, +4007
Zn (Fm-3m) 0.026, +4026
MnZn13 (C2/m) -0.021, +4035
MnZn15 (P-6m2) -0.010, +4039
Mn3Zn22 (C2/m) -0.019, +4077
MnZn8 (I4/mmm) -0.009, +4079
MnZn7 (Fm-3m) -0.020, +4080
Mn2Zn11 (I-43m) -0.032, +4090
MnZn5 (Cmmm) -0.038, +4095
MnZn6 (Fm-3m) -0.007, +4106
MnZn13 (C2/m) 0.050, +4106
MnZn12 (I4/mmm) 0.050, +4111
MnZn3 (Pm-3m) -0.067, +4132
MnZn3 (P63/mmc) -0.063, +4136
Mn3Zn10 (Fmm2) -0.020, +4164
Mn3Zn11 (Immm) 0.002, +4172
MnZn3 (I4/mmm) -0.011, +4188
Mn3Zn7 (C2/m) -0.050, +4189
Mn2Zn5 (C2/c) -0.025, +4202
MnZn2 (I41/amd) -0.053, +4212
Mn4Zn9 (I-43m) -0.010, +4235
MnZn2 (P63/mmc) -0.029, +4237
Mn3Zn5 (Cmmm) -0.045, +4253
Mn3Ni (Pmmm) -0.048, +4282
Mn4Zn5 (I4/mmm) -0.036, +4318
MnZn (Pm-3m) -0.043, +4356
MnZn (P4/mmm) -0.043, +4356
MnZn (P4/nmm) -0.010, +4388
Mn3Zn (I4/mmm) 0.041, +4638
Mn3Zn (Pm-3m) 0.067, +4664
Mn (I-43m) 0.000, +4796
Mn (P4132) 0.033, +4829
Mn (Fm-3m) 0.045, +4841

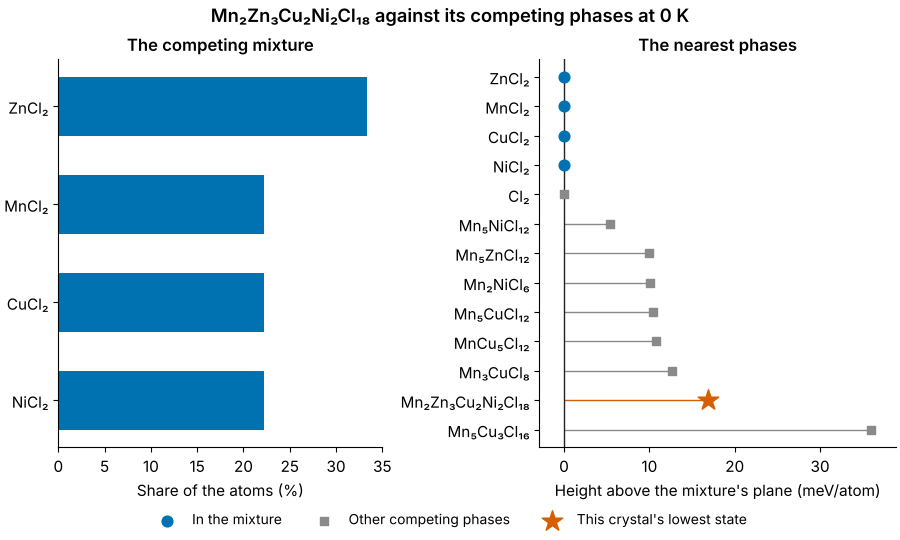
At 0 K the lowest state of Mn2Zn3Cu2Ni2Cl18 lies 16.9 meV/atom above the lowest mixture of the competing phases that were tried, which by shares of the atoms is 33% ZnCl2, 22% MnCl2, 22% CuCl2 and 22% NiCl2. On the right, the lowest form of each nearby phase is set against a plane through the mixture's energies. With fewer phases than elements that plane isn't unique, so the other phases' heights depend on its choice.

## The polymorphs against temperature

A polymorph is one ordered structure, or one framework with all its orderings, and states of nearly the same structure count as one. Its free energy is its static energy, with the free energy of its own orderings if it has any, plus harmonic vibrations, which for a framework are interpolated between those of up to three orderings. The symmetry copies of a framework's lowest ordering don't count as entropy in it, though some may remain where its symmetry wasn't found. Polymorphs don't mix: at each temperature the crystal takes the one of lowest free energy. The harmonic estimate flatters floppy frameworks, above all when hot, and knows nothing of melting. Orderings are worked out for only a few frameworks at most, so any other polymorph has no entropy of mixing, and its free energy is an upper bound.

In this potential, at 100, 200, 300, 450 and 600 K Mn2Zn3Cu2Ni2Cl18 is unstable, and would split into CuCl2, MnCl2, NiCl2 and ZnCl2; at 750 K it is within 5 meV/atom of CuCl2, MnCl2, NiCl2 and ZnCl2, which is taken as too close to call; at 900 K it is within 5 meV/atom of CuCl, MnCl2, NiCl2, ZnCl2 and Cl2 gas, which is taken as too close to call. The products are the lowest mixture of the competing phases at each temperature, as ordered harmonic solids or ideal gases at 1 bar. There are no liquids, so a temperature at which a gas appears is rough. They form no solid solutions, which flatters a hot crystal. Nothing here says how fast it would split. Among the products at 0 K, NiCl2 came from a known structure with an element swapped.

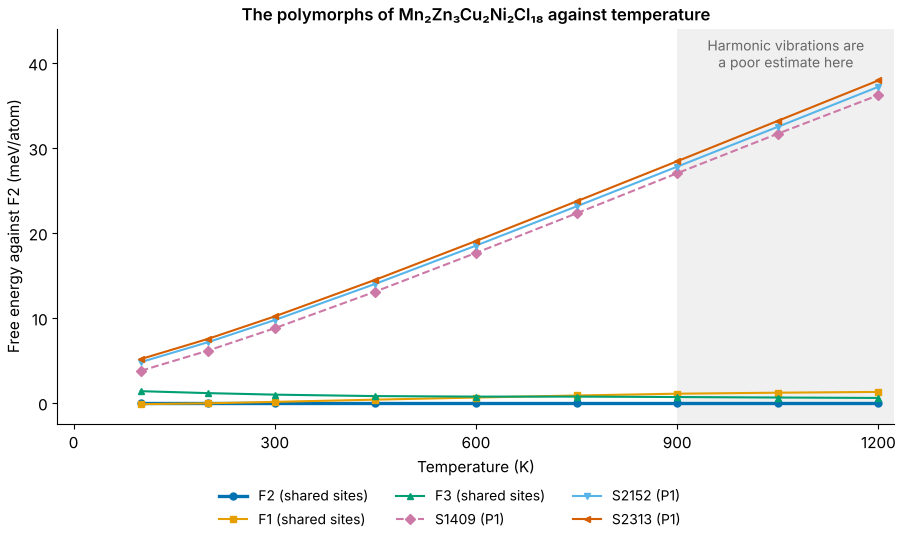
The free energies of the 6 polymorphs that come nearest to the lowest at some temperature up to 900 K, each with harmonic vibrations and any orderings of its own. The lowest is F1 from 100 to 200 K and F2 from 300 to 900 K. The next is F1 at 300 K, 0.1 meV/atom higher, and F3 at 900 K, 0.7 meV/atom higher. Dashed lines are rough: S1409 has a like state's vibrations.

